# Raman spectrum: Rb3Cu2SeBr3, polymorph S1

The nominal charges in Rb3Cu2SeBr3 are Rb +1, Cu +1, Se -2 and Br -1.

## The Raman tensors

A vibration scatters light if it changes the polarisability. The modes are from r²SCAN+rVV10. Third-order perturbation theory in r²SCAN, in our DFT code, gives how a shift of each atom changes the cell's polarisability. It also gives an estimate of its own error.

It returned these slopes of the polarisability in Å², for a shift of each atom along each axis, and 0.331 Å² as its estimate of any one's error. They were then made to sum to zero over the atoms, and averaged over the symmetry.

| Atom | Shift | xx | yy | zz | yz | xz | xy |
| --- | --- | --- | --- | --- | --- | --- | --- |
| Cu1 | x | 1.0448 | 0.2176 | 0.3472 | -0.5048 | 2.6008 | 0.0098 |
| Cu1 | y | 0.2419 | 0.9039 | -0.1723 | 1.2872 | 0.6180 | 0.3456 |
| Cu1 | z | 28.9323 | -5.3147 | -2.3728 | 0.1056 | -0.2560 | 3.2700 |
| Cu2 | x | -2.3053 | -1.5625 | 0.1088 | -1.5974 | 1.8661 | 2.4514 |
| Cu2 | y | -0.4077 | 2.2566 | -0.0029 | -1.6030 | -1.0483 | 1.6653 |
| Cu2 | z | 14.9739 | -13.8200 | -0.1643 | -0.1989 | 0.0745 | -3.2955 |
| Cu3 | x | -17.4464 | -3.3444 | -0.1199 | 1.3262 | -1.1946 | -1.6217 |
| Cu3 | y | -25.8463 | 21.0157 | 0.1673 | 1.0065 | 0.5873 | 4.6475 |
| Cu3 | z | -13.5669 | 3.2246 | 0.2299 | 0.1973 | -1.0696 | 6.4375 |
| Cu4 | x | -1.0448 | -0.2176 | -0.3472 | -0.5049 | -2.6008 | 0.0098 |
| Cu4 | y | 0.2424 | 0.9038 | -0.1724 | -1.2872 | 0.6180 | -0.3457 |
| Cu4 | z | -28.9325 | 5.3150 | 2.3728 | 0.1056 | 0.2560 | 3.2688 |
| Cu5 | x | 2.3052 | 1.5627 | -0.1088 | -1.5975 | -1.8660 | 2.4515 |
| Cu5 | y | -0.4072 | 2.2562 | -0.0029 | 1.6029 | -1.0484 | -1.6652 |
| Cu5 | z | -14.9737 | 13.8198 | 0.1643 | -0.1986 | -0.0746 | -3.2965 |
| Cu6 | x | 12.0610 | -2.2336 | 0.0435 | 0.2370 | -1.1528 | 2.3363 |
| Cu6 | y | 21.0404 | -9.6585 | 0.0070 | 0.7745 | -0.6561 | -5.5555 |
| Cu6 | z | -8.7299 | 7.1754 | 0.3755 | 0.7959 | 0.6149 | 4.9428 |
| Cu7 | x | 17.4474 | 3.3435 | 0.1199 | 1.3263 | 1.1945 | -1.6211 |
| Cu7 | y | -25.8456 | 21.0156 | 0.1673 | -1.0060 | 0.5872 | -4.6493 |
| Cu7 | z | 13.5660 | -3.2238 | -0.2299 | 0.1973 | 1.0697 | 6.4380 |
| Cu8 | x | -12.0619 | 2.2341 | -0.0435 | 0.2371 | 1.1529 | 2.3356 |
| Cu8 | y | 21.0394 | -9.6579 | 0.0070 | -0.7747 | -0.6559 | 5.5566 |
| Cu8 | z | 8.7300 | -7.1753 | -0.3755 | 0.7957 | -0.6149 | 4.9435 |
| Se1 | x | -5.8428 | 17.3928 | -0.9538 | 0.7037 | 0.8411 | -11.9600 |
| Se1 | y | 11.3021 | -40.4770 | -0.5144 | -1.8849 | 0.6108 | 10.6397 |
| Se1 | z | 3.1100 | -5.7652 | -4.7067 | -2.1161 | 0.6224 | -6.4660 |
| Se2 | x | 5.8432 | -17.3923 | 0.9539 | 0.7033 | -0.8413 | -11.9588 |
| Se2 | y | 11.3031 | -40.4785 | -0.5143 | 1.8842 | 0.6106 | -10.6382 |
| Se2 | z | -3.1093 | 5.7641 | 4.7066 | -2.1160 | -0.6224 | -6.4665 |
| Se3 | x | 2.3818 | -17.1427 | 0.6702 | 0.4965 | 0.3839 | 9.1345 |
| Se3 | y | -2.9773 | 27.1985 | 0.5737 | -1.0680 | 0.6485 | -8.7784 |
| Se3 | z | -15.4321 | -13.5364 | -5.0913 | 1.3690 | -0.1826 | -2.0832 |
| Se4 | x | -2.3823 | 17.1424 | -0.6702 | 0.4967 | -0.3838 | 9.1335 |
| Se4 | y | -2.9783 | 27.1994 | 0.5736 | 1.0685 | 0.6486 | 8.7777 |
| Se4 | z | 15.4322 | 13.5367 | 5.0914 | 1.3692 | 0.1825 | -2.0830 |
| Br1 | x | 0.0693 | 0.0545 | 0.1147 | -0.0024 | 0.0724 | -0.0044 |
| Br1 | y | 0.0080 | -0.0208 | 0.0004 | 0.0502 | 0.0038 | -0.0182 |
| Br1 | z | 0.0420 | -0.0450 | -0.0766 | 0.0138 | 0.0656 | -0.3318 |
| Br2 | x | 0.0212 | 0.0214 | 0.0425 | 0.0000 | 0.0131 | -0.0003 |
| Br2 | y | 0.0000 | -0.0014 | -0.0001 | 0.0018 | -0.0001 | -0.0033 |
| Br2 | z | 0.0172 | 0.0082 | 0.0135 | 0.0067 | 0.0234 | -0.2845 |
| Br3 | x | 0.2034 | 0.0233 | -0.2379 | -1.0127 | -2.7019 | -0.1411 |
| Br3 | y | -1.1463 | -1.3116 | -0.1112 | -1.0763 | -0.8577 | 0.3515 |
| Br3 | z | 0.7173 | 1.0340 | -0.1607 | -0.1730 | -0.2000 | -3.0632 |
| Br4 | x | -0.0693 | -0.0545 | -0.1147 | -0.0024 | -0.0724 | -0.0044 |
| Br4 | y | 0.0080 | -0.0208 | 0.0004 | -0.0502 | 0.0038 | 0.0182 |
| Br4 | z | -0.0420 | 0.0449 | 0.0766 | 0.0138 | -0.0656 | -0.3318 |
| Br5 | x | 0.0159 | 0.0159 | 0.0317 | 0.0000 | 0.0099 | 0.0001 |
| Br5 | y | 0.0000 | 0.0003 | 0.0000 | 0.0001 | 0.0000 | -0.0020 |
| Br5 | z | 0.0132 | 0.0093 | 0.0118 | 0.0065 | 0.0176 | -0.2817 |
| Br6 | x | -0.2033 | -0.0232 | 0.2379 | -1.0127 | 2.7019 | -0.1411 |
| Br6 | y | -1.1462 | -1.3117 | -0.1111 | 1.0762 | -0.8576 | -0.3515 |
| Br6 | z | -0.7171 | -1.0342 | 0.1607 | -0.1730 | 0.1999 | -3.0632 |
| Br7 | x | -0.0326 | -0.0340 | -0.0667 | 0.0001 | -0.0162 | 0.0010 |
| Br7 | y | 0.0004 | 0.0065 | 0.0005 | -0.0139 | -0.0001 | 0.0062 |
| Br7 | z | -0.0303 | 0.0009 | -0.0228 | 0.0052 | -0.0357 | -0.2700 |
| Br8 | x | -0.0159 | -0.0159 | -0.0317 | 0.0000 | -0.0099 | 0.0001 |
| Br8 | y | 0.0000 | 0.0003 | 0.0000 | -0.0001 | 0.0000 | 0.0020 |
| Br8 | z | -0.0132 | -0.0093 | -0.0118 | 0.0065 | -0.0177 | -0.2817 |
| Br9 | x | -0.1380 | 0.1128 | 0.1431 | -0.0071 | 0.1281 | 0.1164 |
| Br9 | y | -0.0265 | 0.0737 | -0.0648 | 0.1259 | 0.0234 | -0.0097 |
| Br9 | z | 0.1943 | -0.1897 | -0.0428 | -0.0504 | 0.0622 | -0.0792 |
| Br10 | x | 0.0326 | 0.0340 | 0.0667 | 0.0001 | 0.0162 | 0.0010 |
| Br10 | y | 0.0004 | 0.0065 | 0.0005 | 0.0139 | -0.0001 | -0.0062 |
| Br10 | z | 0.0303 | -0.0009 | 0.0228 | 0.0052 | 0.0357 | -0.2700 |
| Br11 | x | -0.0212 | -0.0214 | -0.0425 | 0.0000 | -0.0131 | -0.0003 |
| Br11 | y | 0.0000 | -0.0014 | -0.0001 | -0.0018 | -0.0001 | 0.0033 |
| Br11 | z | -0.0172 | -0.0082 | -0.0135 | 0.0067 | -0.0234 | -0.2845 |
| Br12 | x | 0.1379 | -0.1128 | -0.1431 | -0.0071 | -0.1280 | 0.1164 |
| Br12 | y | -0.0265 | 0.0737 | -0.0648 | -0.1259 | 0.0234 | 0.0097 |
| Br12 | z | -0.1943 | 0.1897 | 0.0428 | -0.0504 | -0.0622 | -0.0792 |
| Rb1 | x | 0.0560 | -0.0009 | 0.0025 | 0.0000 | -0.0024 | -0.0004 |
| Rb1 | y | 0.0000 | 0.0013 | 0.0001 | -0.0071 | 0.0000 | -0.0122 |
| Rb1 | z | -0.0006 | -0.0026 | 0.0307 | -0.0061 | -0.0102 | 0.2809 |
| Rb2 | x | 0.0889 | -0.0035 | 0.0046 | 0.0007 | -0.0024 | 0.0010 |
| Rb2 | y | 0.0001 | -0.0045 | -0.0002 | -0.0024 | -0.0005 | -0.0210 |
| Rb2 | z | 0.0001 | 0.0086 | 0.0981 | -0.0069 | -0.0169 | 0.2906 |
| Rb3 | x | -0.3225 | 0.0278 | 0.0016 | 0.0847 | 0.2133 | -0.0211 |
| Rb3 | y | -0.0696 | -0.1465 | 0.0258 | -0.2141 | 0.0712 | 0.1136 |
| Rb3 | z | 0.5675 | -0.4299 | -1.1349 | -0.0195 | 0.0998 | 0.5021 |
| Rb4 | x | 0.0415 | -0.0011 | 0.0021 | 0.0000 | -0.0013 | 0.0001 |
| Rb4 | y | 0.0000 | 0.0000 | 0.0000 | -0.0076 | 0.0000 | -0.0089 |
| Rb4 | z | 0.0010 | -0.0034 | 0.0300 | -0.0065 | -0.0074 | 0.2823 |
| Rb5 | x | 0.3225 | -0.0278 | -0.0016 | 0.0847 | -0.2134 | -0.0211 |
| Rb5 | y | -0.0696 | -0.1465 | 0.0258 | 0.2141 | 0.0712 | -0.1136 |
| Rb5 | z | -0.5675 | 0.4300 | 1.1349 | -0.0195 | -0.0998 | 0.5020 |
| Rb6 | x | -1.0304 | 0.1428 | -0.0965 | 0.2764 | 0.4539 | -0.2989 |
| Rb6 | y | -2.1324 | 0.1384 | 0.0904 | -1.1837 | 0.0095 | 0.3381 |
| Rb6 | z | 1.1129 | -0.2327 | 0.5585 | 0.0672 | -0.1766 | -0.1071 |
| Rb7 | x | -0.0889 | 0.0035 | -0.0046 | 0.0007 | 0.0024 | 0.0010 |
| Rb7 | y | 0.0001 | -0.0045 | -0.0002 | 0.0024 | -0.0005 | 0.0210 |
| Rb7 | z | -0.0002 | -0.0085 | -0.0981 | -0.0069 | 0.0169 | 0.2906 |
| Rb8 | x | -0.0560 | 0.0009 | -0.0025 | 0.0000 | 0.0024 | -0.0004 |
| Rb8 | y | 0.0000 | 0.0013 | 0.0001 | 0.0071 | 0.0000 | 0.0122 |
| Rb8 | z | 0.0005 | 0.0027 | -0.0307 | -0.0061 | 0.0102 | 0.2809 |
| Rb9 | x | 0.1570 | -0.0001 | 0.0055 | -0.0009 | -0.0142 | -0.0026 |
| Rb9 | y | 0.0128 | 0.0257 | 0.0009 | 0.0440 | -0.0097 | -0.0437 |
| Rb9 | z | -0.0309 | 0.0402 | 0.0666 | 0.0101 | -0.0339 | 0.2566 |
| Rb10 | x | -0.0415 | 0.0011 | -0.0021 | 0.0000 | 0.0013 | 0.0001 |
| Rb10 | y | 0.0000 | 0.0000 | 0.0000 | 0.0076 | 0.0000 | 0.0089 |
| Rb10 | z | -0.0011 | 0.0034 | -0.0300 | -0.0065 | 0.0074 | 0.2823 |
| Rb11 | x | 1.0305 | -0.1428 | 0.0966 | 0.2763 | -0.4539 | -0.2988 |
| Rb11 | y | -2.1323 | 0.1383 | 0.0905 | 1.1837 | 0.0094 | -0.3382 |
| Rb11 | z | -1.1129 | 0.2327 | -0.5585 | 0.0672 | 0.1766 | -0.1071 |
| Rb12 | x | -0.1570 | 0.0001 | -0.0055 | -0.0009 | 0.0142 | -0.0027 |
| Rb12 | y | 0.0128 | 0.0257 | 0.0009 | -0.0440 | -0.0097 | 0.0437 |
| Rb12 | z | 0.0308 | -0.0402 | -0.0666 | 0.0101 | 0.0339 | 0.2566 |

Summing over the atoms with a mode's eigenvector, over the roots of the masses, gives its Raman tensor, in Å²/√amu. A degenerate mode has one for each partner.

| cm⁻¹ | Symmetry | xx | yy | zz | yz | xz | xy |
| --- | --- | --- | --- | --- | --- | --- | --- |
| 9.3 | A | 0.046 | 0.083 | 0.000 | 0.000 | -0.002 | 0.000 |
| 12.1 | B | 0.000 | 0.000 | 0.000 | -0.006 | 0.000 | 0.018 |
| 15.0 | B | 0.000 | 0.000 | 0.000 | 0.066 | 0.000 | 0.023 |
| 15.4 | A | -0.255 | -0.263 | 0.007 | 0.000 | 0.109 | 0.000 |
| 20.1 | A | 0.038 | -0.194 | -0.004 | 0.000 | -0.104 | 0.000 |
| 22.7 | B | 0.000 | 0.000 | 0.000 | 0.041 | 0.000 | -0.022 |
| 23.3 | B | 0.000 | 0.000 | 0.000 | 0.006 | 0.000 | 0.034 |
| 25.4 | A | -0.002 | 0.311 | -0.002 | 0.000 | 0.105 | 0.000 |
| 28.6 | B | 0.000 | 0.000 | 0.000 | 0.023 | 0.000 | 0.024 |
| 29.2 | A | -0.387 | 0.451 | -0.112 | 0.000 | -0.050 | 0.000 |
| 30.9 | B | 0.000 | 0.000 | 0.000 | 0.118 | 0.000 | 0.018 |
| 31.4 | A | 0.044 | 0.273 | 0.009 | 0.000 | -0.002 | 0.000 |
| 35.3 | B | 0.000 | 0.000 | 0.000 | -0.030 | 0.000 | -0.012 |
| 35.5 | A | -0.059 | 0.046 | -0.035 | 0.000 | -0.043 | 0.000 |
| 35.7 | A | 0.000 | -0.286 | 0.027 | 0.000 | 0.023 | 0.000 |
| 39.9 | A | -0.045 | -0.365 | 0.004 | 0.000 | 0.216 | 0.000 |
| 42.5 | B | 0.000 | 0.000 | 0.000 | 0.099 | 0.000 | 0.159 |
| 42.5 | A | -0.980 | 1.258 | -0.038 | 0.000 | -0.018 | 0.000 |
| 43.2 | B | 0.000 | 0.000 | 0.000 | -0.003 | 0.000 | 0.061 |
| 45.5 | B | 0.000 | 0.000 | 0.000 | 0.000 | 0.000 | 0.061 |
| 45.9 | A | -1.060 | 1.099 | -0.034 | 0.000 | -0.043 | 0.000 |
| 48.7 | B | 0.000 | 0.000 | 0.000 | 0.136 | 0.000 | 0.258 |
| 49.6 | B | 0.000 | 0.000 | 0.000 | -0.083 | 0.000 | -0.107 |
| 51.1 | A | -1.637 | 1.160 | -0.024 | 0.000 | -0.110 | 0.000 |
| 51.8 | B | 0.000 | 0.000 | 0.000 | -0.087 | 0.000 | -0.030 |
| 52.9 | B | 0.000 | 0.000 | 0.000 | -0.036 | 0.000 | -0.230 |
| 54.2 | A | 0.730 | -0.446 | -0.004 | 0.000 | 0.032 | 0.000 |
| 54.8 | A | -3.295 | 1.305 | -0.075 | 0.000 | 0.103 | 0.000 |
| 56.4 | B | 0.000 | 0.000 | 0.000 | 0.010 | 0.000 | 0.046 |
| 56.8 | A | -2.946 | 1.516 | 0.060 | 0.000 | 0.049 | 0.000 |
| 57.9 | A | 0.047 | -0.001 | 0.002 | 0.000 | 0.051 | 0.000 |
| 60.5 | A | -1.567 | 0.734 | 0.116 | 0.000 | 0.069 | 0.000 |
| 60.8 | B | 0.000 | 0.000 | 0.000 | 0.079 | 0.000 | 0.132 |
| 61.7 | A | -1.201 | 0.557 | 0.073 | 0.000 | -0.042 | 0.000 |
| 66.4 | B | 0.000 | 0.000 | 0.000 | -0.002 | 0.000 | -0.069 |
| 69.2 | B | 0.000 | 0.000 | 0.000 | 0.051 | 0.000 | -0.051 |
| 69.8 | A | -0.737 | -0.075 | -0.081 | 0.000 | -0.103 | 0.000 |
| 72.5 | B | 0.000 | 0.000 | 0.000 | -0.105 | 0.000 | 0.104 |
| 73.5 | B | 0.000 | 0.000 | 0.000 | -0.027 | 0.000 | 0.289 |
| 73.8 | A | 0.611 | -0.194 | -0.045 | 0.000 | 0.116 | 0.000 |
| 77.3 | A | -0.563 | -0.018 | 0.147 | 0.000 | 0.005 | 0.000 |
| 78.4 | B | 0.000 | 0.000 | 0.000 | -0.166 | 0.000 | 0.944 |
| 78.9 | A | -0.423 | 0.135 | 0.009 | 0.000 | -0.130 | 0.000 |
| 79.7 | B | 0.000 | 0.000 | 0.000 | 0.075 | 0.000 | 0.208 |
| 81.4 | A | 0.201 | 0.291 | 0.022 | 0.000 | 0.094 | 0.000 |
| 82.3 | B | 0.000 | 0.000 | 0.000 | 0.166 | 0.000 | 0.269 |
| 83.4 | A | -0.538 | 0.001 | 0.043 | 0.000 | 0.120 | 0.000 |
| 84.7 | B | 0.000 | 0.000 | 0.000 | -0.043 | 0.000 | -0.104 |
| 87.0 | A | -1.232 | 0.327 | 0.140 | 0.000 | -0.022 | 0.000 |
| 87.8 | B | 0.000 | 0.000 | 0.000 | 0.027 | 0.000 | 0.114 |
| 89.7 | A | -0.279 | 0.069 | 0.019 | 0.000 | -0.059 | 0.000 |
| 90.7 | B | 0.000 | 0.000 | 0.000 | 0.000 | 0.000 | -0.090 |
| 93.0 | A | 0.118 | -0.156 | 0.063 | 0.000 | 0.095 | 0.000 |
| 93.3 | B | 0.000 | 0.000 | 0.000 | 0.006 | 0.000 | -0.109 |
| 94.7 | B | 0.000 | 0.000 | 0.000 | 0.010 | 0.000 | -0.075 |
| 94.7 | A | 0.041 | -0.192 | -0.003 | 0.000 | -0.067 | 0.000 |
| 95.4 | A | -0.912 | 0.096 | 0.157 | 0.000 | -0.073 | 0.000 |
| 96.2 | B | 0.000 | 0.000 | 0.000 | 0.101 | 0.000 | -0.419 |
| 96.7 | B | 0.000 | 0.000 | 0.000 | -0.086 | 0.000 | -0.103 |
| 97.6 | A | 0.214 | -0.060 | -0.012 | 0.000 | -0.035 | 0.000 |
| 98.0 | A | -0.376 | -0.011 | 0.040 | 0.000 | -0.091 | 0.000 |
| 98.3 | A | -0.195 | 0.035 | 0.012 | 0.000 | 0.026 | 0.000 |
| 98.4 | B | 0.000 | 0.000 | 0.000 | 0.090 | 0.000 | -0.035 |
| 99.6 | B | 0.000 | 0.000 | 0.000 | -0.132 | 0.000 | 0.076 |
| 99.6 | A | 0.282 | 0.014 | -0.021 | 0.000 | -0.039 | 0.000 |
| 100.2 | A | 0.312 | 0.352 | -0.069 | 0.000 | 0.003 | 0.000 |
| 100.7 | B | 0.000 | 0.000 | 0.000 | 0.053 | 0.000 | -0.631 |
| 100.9 | B | 0.000 | 0.000 | 0.000 | -0.116 | 0.000 | -0.151 |
| 101.2 | A | 0.261 | 0.045 | -0.009 | 0.000 | -0.044 | 0.000 |
| 101.7 | A | 0.233 | 0.524 | -0.011 | 0.000 | -0.024 | 0.000 |
| 102.0 | B | 0.000 | 0.000 | 0.000 | -0.062 | 0.000 | 0.015 |
| 102.5 | A | -0.140 | 0.087 | 0.005 | 0.000 | 0.025 | 0.000 |
| 103.0 | B | 0.000 | 0.000 | 0.000 | -0.012 | 0.000 | 0.006 |
| 103.4 | B | 0.000 | 0.000 | 0.000 | 0.006 | 0.000 | -0.173 |
| 103.9 | A | 1.598 | -0.440 | -0.067 | 0.000 | -0.225 | 0.000 |
| 107.1 | A | -0.623 | -0.798 | -0.035 | 0.000 | -0.201 | 0.000 |
| 107.6 | B | 0.000 | 0.000 | 0.000 | 0.086 | 0.000 | -1.185 |
| 108.7 | A | 2.584 | 0.478 | -0.212 | 0.000 | 0.082 | 0.000 |
| 110.5 | B | 0.000 | 0.000 | 0.000 | 0.141 | 0.000 | -0.254 |
| 114.2 | A | -0.786 | 0.438 | 0.005 | 0.000 | 0.119 | 0.000 |
| 115.0 | B | 0.000 | 0.000 | 0.000 | -0.248 | 0.000 | -0.160 |
| 120.8 | A | 3.454 | -1.119 | -0.047 | 0.000 | -0.264 | 0.000 |
| 122.0 | A | -3.103 | 0.868 | -0.080 | 0.000 | -0.359 | 0.000 |
| 124.0 | B | 0.000 | 0.000 | 0.000 | 0.021 | 0.000 | 0.230 |
| 128.0 | B | 0.000 | 0.000 | 0.000 | 0.176 | 0.000 | -0.251 |
| 128.5 | A | -2.853 | 1.837 | -0.103 | 0.000 | 0.151 | 0.000 |
| 134.3 | B | 0.000 | 0.000 | 0.000 | 0.171 | 0.000 | -0.115 |
| 135.7 | A | 2.691 | -4.007 | 0.276 | 0.000 | -0.182 | 0.000 |
| 142.4 | B | 0.000 | 0.000 | 0.000 | -0.074 | 0.000 | 0.110 |
| 151.0 | A | -2.013 | 0.233 | -0.101 | 0.000 | -0.038 | 0.000 |
| 161.3 | A | -0.790 | 2.098 | -0.321 | 0.000 | -0.014 | 0.000 |
| 164.9 | B | 0.000 | 0.000 | 0.000 | -0.058 | 0.000 | -1.798 |
| 180.2 | B | 0.000 | 0.000 | 0.000 | 0.370 | 0.000 | -1.208 |
| 184.9 | B | 0.000 | 0.000 | 0.000 | 0.137 | 0.000 | 2.065 |
| 188.1 | B | 0.000 | 0.000 | 0.000 | -0.022 | 0.000 | -1.142 |
| 192.4 | A | 2.435 | 1.450 | -0.495 | 0.000 | 0.027 | 0.000 |
| 200.6 | B | 0.000 | 0.000 | 0.000 | -0.035 | 0.000 | -1.412 |
| 216.6 | A | 0.444 | -7.435 | -0.879 | 0.000 | 0.021 | 0.000 |
| 222.7 | A | 0.060 | -0.216 | -0.227 | 0.000 | 0.113 | 0.000 |
| 246.2 | A | -1.962 | 1.289 | 0.073 | 0.000 | 0.282 | 0.000 |
| 256.9 | B | 0.000 | 0.000 | 0.000 | 0.020 | 0.000 | -0.140 |
| 257.1 | A | -2.338 | 3.237 | -0.174 | 0.000 | -0.223 | 0.000 |
| 273.3 | B | 0.000 | 0.000 | 0.000 | -0.448 | 0.000 | 0.016 |
| 297.8 | B | 0.000 | 0.000 | 0.000 | -0.113 | 0.000 | -1.013 |
| 303.1 | A | 0.948 | 0.087 | 0.010 | 0.000 | 0.239 | 0.000 |

## The lines of a powder

A powder sees only a tensor's mean a and its anisotropy γ, summed in squares over any partners. The activity, here for each primitive cell, is 45a² + 7γ², and the depolarisation ratio is 3γ²/(45a² + 4γ²), which is 0.75 unless the mode keeps the whole symmetry. For the strongest line, at 55 cm⁻¹ (A), a² = 0.4737 and γ² = 16.7447 Å⁴/amu, so 45a² + 7γ² = 138.53. A line's area is the activity times (ν₀ − ν)⁴ (n + 1)/ν, where ν₀ is the laser's 18,797 cm⁻¹ and n is the mode's occupation, here 3.325 at 300 K. These modes include polar ones. Light that is sent straight back makes a wave along its own path, whose field mixes those modes and moves some of their scattering to other frequencies. So the waves were found for 300 directions, and each one's scattering was shared among the modes that it is made of, with a weight of 1/(1 + (Δ/15 cm⁻¹)⁴) for its distance Δ from each. That usually lowers a polar line's activity, and mixing can raise it. The depolarisation ratios are those of the plain tensors. For this line the activity that is seen becomes 134.71. As the share of the light that is sent straight back, this line's is 649 × 10⁻⁹ per cm and steradian.

| cm⁻¹ | Symmetry | a² | γ² | Activity (Å⁴/amu) | Activity seen | Depolarisation | Area (strongest = 100) | Kinetic energy and motion |
| --- | --- | --- | --- | --- | --- | --- | --- | --- |
| 9.3 | A | 0.0018 | 0.0052 | 0.119 | 0.119 | 0.15 | 2.8 | Rb 32%, Br 30%, Cu 24% |
| 12.1 | B | 0 | 0.0011 | 0.0077 | 0.0084 | 0.75 | 0.1 | Rb 51%, Br 47% |
| 15.0 | B | 0 | 0.0146 | 0.102 | 0.103 | 0.75 | 0.9 | Cu 40%, Se 22%, Rb 20% |
| 15.4 | A | 0.0290 | 0.106 | 2.05 | 2.05 | 0.18 | 17.8 | Rb 54%, Br 39% |
| 20.1 | A | 0.0028 | 0.0783 | 0.675 | 0.676 | 0.53 | 3.5 | Br 43%, Rb 42% |
| 22.7 | B | 0 | 0.0064 | 0.0451 | 0.0474 | 0.75 | 0.2 | Rb 54%, Br 45% |
| 23.3 | B | 0 | 0.0036 | 0.0250 | 0.0262 | 0.75 | 0.1 | Rb 33%, Br 32%, Cu 22% |
| 25.4 | A | 0.0104 | 0.131 | 1.39 | 1.39 | 0.40 | 4.5 | Rb 49%, Br 47% |
| 28.6 | B | 0 | 0.0033 | 0.0229 | 0.0257 | 0.75 | 0.1 | Rb 56%, Br 39% |
| 29.2 | A | 0.0003 | 0.556 | 3.90 | 3.88 | 0.75 | 9.6 | Rb 50%, Br 47% |
| 30.9 | B | 0 | 0.0428 | 0.299 | 0.298 | 0.75 | 0.7 | Br 51%, Rb 43% |
| 31.4 | A | 0.0118 | 0.0618 | 0.966 | 0.968 | 0.24 | 2.1 | Rb 48%, Br 46% |
| 35.3 | B | 0 | 0.0032 | 0.0221 | 0.0215 | 0.75 | 0.0 | Rb 43%, Br 42% |
| 35.5 | A | 0.0003 | 0.0145 | 0.113 | 0.112 | 0.63 | 0.2 | Rb 51%, Br 48% |
| 35.7 | A | 0.0075 | 0.0919 | 0.979 | 0.977 | 0.39 | 1.6 | Rb 51%, Br 45% |
| 39.9 | A | 0.0183 | 0.261 | 2.65 | 2.65 | 0.42 | 3.6 | Br 47%, Rb 44% |
| 42.5 | B | 0 | 0.106 | 0.739 | 4.77 | 0.75 | 5.7 | Cu 28%, Rb 27%, Br 26% |
| 42.5 | A | 0.0064 | 3.79 | 26.8 | 22.4 | 0.74 | 26.9 | Rb 36%, Br 35%, Cu 20% |
| 43.2 | B | 0 | 0.0111 | 0.0777 | 0.104 | 0.75 | 0.1 | Rb 54%, Br 43% |
| 45.5 | B | 0 | 0.0111 | 0.0774 | 0.0981 | 0.75 | 0.1 | Br 49%, Rb 48% |
| 45.9 | A | 0 | 3.50 | 24.5 | 24.8 | 0.75 | 25.9 | Rb 37%, Br 37% |
| 48.7 | B | 0 | 0.255 | 1.79 | 1.53 | 0.75 | 1.4 | Br 40%, Rb 37%, Cu 18% |
| 49.6 | B | 0 | 0.0551 | 0.385 | 0.605 | 0.75 | 0.5 | Rb 41%, Br 40%, Cu 16% |
| 51.1 | A | 0.0279 | 5.95 | 42.9 | 44.9 | 0.71 | 38.1 | Rb 44%, Br 35% |
| 51.8 | B | 0 | 0.0253 | 0.177 | 0.231 | 0.75 | 0.2 | Rb 51%, Br 43% |
| 52.9 | B | 0 | 0.162 | 1.14 | 1.87 | 0.75 | 1.5 | Rb 45%, Br 40% |
| 54.2 | A | 0.0087 | 1.06 | 7.82 | 8.02 | 0.69 | 6.1 | Rb 50%, Br 48% |
| 54.8 | A | 0.474 | 16.7 | 139 | 135 | 0.57 | 100.0 | Cu 38%, Rb 25%, Br 24% |
| 56.4 | B | 0 | 0.0067 | 0.0469 | 0.0563 | 0.75 | 0.0 | Br 52%, Rb 47% |
| 56.8 | A | 0.209 | 15.5 | 118 | 119 | 0.65 | 82.6 | Br 32%, Cu 32%, Rb 32% |
| 57.9 | A | 0.0003 | 0.0100 | 0.0818 | 0.0811 | 0.58 | 0.1 | Rb 57%, Br 34% |
| 60.5 | A | 0.0572 | 4.27 | 32.5 | 32.2 | 0.65 | 19.9 | Rb 49%, Br 44% |
| 60.8 | B | 0 | 0.0713 | 0.499 | 0.735 | 0.75 | 0.4 | Rb 40%, Br 23%, Cu 20% |
| 61.7 | A | 0.0363 | 2.48 | 19.0 | 18.9 | 0.64 | 11.2 | Rb 57%, Br 30% |
| 66.4 | B | 0 | 0.0145 | 0.101 | 0.102 | 0.75 | 0.1 | Rb 51%, Se 22%, Cu 18% |
| 69.2 | B | 0 | 0.0153 | 0.107 | 0.116 | 0.75 | 0.1 | Br 52%, Rb 43% |
| 69.8 | A | 0.0884 | 0.466 | 7.24 | 7.25 | 0.24 | 3.4 | Cu 62%, Rb 20% |
| 72.5 | B | 0 | 0.0651 | 0.456 | 0.361 | 0.75 | 0.2 | Br 77%, Rb 17% |
| 73.5 | B | 0 | 0.254 | 1.78 | 1.77 | 0.75 | 0.8 | Rb 49%, Br 46% |
| 73.8 | A | 0.0154 | 0.590 | 4.82 | 4.90 | 0.58 | 2.1 | Br 80% |
| 77.3 | A | 0.0209 | 0.414 | 3.84 | 3.80 | 0.48 | 1.5 | Rb 40%, Br 33%, Cu 25% |
| 78.4 | B | 0 | 2.76 | 19.3 | 19.4 | 0.75 | 7.4 | Cu 69%, Se 16% |
| 78.9 | A | 0.0087 | 0.308 | 2.55 | 2.60 | 0.57 | 1.0 | Br 55%, Rb 37% |
| 79.7 | B | 0 | 0.147 | 1.03 | 0.936 | 0.75 | 0.3 | Br 43%, Rb 33%, Cu 21% |
| 81.4 | A | 0.0294 | 0.0826 | 1.90 | 1.87 | 0.15 | 0.7 | Cu 53%, Br 22%, Rb 21% |
| 82.3 | B | 0 | 0.300 | 2.10 | 2.50 | 0.75 | 0.9 | Cu 56%, Br 18% |
| 83.4 | A | 0.0272 | 0.358 | 3.73 | 3.75 | 0.40 | 1.3 | Rb 54%, Br 33% |
| 84.7 | B | 0 | 0.0380 | 0.266 | 0.215 | 0.75 | 0.1 | Br 48%, Rb 41% |
| 87.0 | A | 0.0648 | 2.17 | 18.1 | 18.1 | 0.56 | 5.7 | Rb 60%, Br 35% |
| 87.8 | B | 0 | 0.0411 | 0.288 | 0.501 | 0.75 | 0.2 | Rb 62%, Br 35% |
| 89.7 | A | 0.0041 | 0.116 | 0.997 | 1.00 | 0.54 | 0.3 | Br 52%, Rb 47% |
| 90.7 | B | 0 | 0.0244 | 0.171 | 0.481 | 0.75 | 0.1 | Rb 65%, Br 33% |
| 93.0 | A | 0.0001 | 0.0900 | 0.634 | 0.720 | 0.74 | 0.2 | Rb 50%, Br 43% |
| 93.3 | B | 0 | 0.0355 | 0.248 | 0.489 | 0.75 | 0.1 | Rb 51%, Br 48% |
| 94.7 | B | 0 | 0.0171 | 0.119 | 1.01 | 0.75 | 0.3 | Br 50%, Rb 47% |
| 94.7 | A | 0.0027 | 0.0594 | 0.536 | 1.06 | 0.50 | 0.3 | Br 28%, Rb 27%, Cu 24% |
| 95.4 | A | 0.0482 | 1.10 | 9.84 | 9.77 | 0.50 | 2.6 | Br 53%, Rb 43% |
| 96.2 | B | 0 | 0.557 | 3.90 | 2.57 | 0.75 | 0.7 | Br 50%, Rb 43% |
| 96.7 | B | 0 | 0.0544 | 0.381 | 0.704 | 0.75 | 0.2 | Br 52%, Rb 45% |
| 97.6 | A | 0.0022 | 0.0676 | 0.573 | 3.94 | 0.55 | 1.0 | Br 49%, Rb 45% |
| 98.0 | A | 0.0134 | 0.179 | 1.86 | 1.74 | 0.41 | 0.4 | Rb 49%, Br 49% |
| 98.3 | A | 0.0025 | 0.0504 | 0.463 | 1.23 | 0.48 | 0.3 | Br 50%, Rb 47% |
| 98.4 | B | 0 | 0.0279 | 0.195 | 0.219 | 0.75 | 0.1 | Br 51%, Rb 48% |
| 99.6 | B | 0 | 0.0692 | 0.485 | 0.562 | 0.75 | 0.1 | Br 51%, Rb 47% |
| 99.6 | A | 0.0084 | 0.0872 | 0.989 | 0.983 | 0.36 | 0.2 | Br 48%, Rb 47% |
| 100.2 | A | 0.0394 | 0.162 | 2.91 | 3.01 | 0.20 | 0.7 | Br 46%, Rb 42% |
| 100.7 | B | 0 | 1.20 | 8.43 | 5.51 | 0.75 | 1.3 | Br 49%, Rb 40% |
| 100.9 | B | 0 | 0.109 | 0.763 | 1.60 | 0.75 | 0.4 | Br 50%, Rb 47% |
| 101.2 | A | 0.0098 | 0.0670 | 0.910 | 1.25 | 0.28 | 0.3 | Rb 49%, Br 48% |
| 101.7 | A | 0.0619 | 0.217 | 4.31 | 4.59 | 0.18 | 1.1 | Br 41%, Rb 35% |
| 102.0 | B | 0 | 0.0122 | 0.0854 | 0.151 | 0.75 | 0.0 | Rb 51%, Br 48% |
| 102.5 | A | 0.0003 | 0.0413 | 0.300 | 0.341 | 0.70 | 0.1 | Rb 52%, Br 48% |
| 103.0 | B | 0 | 0.0005 | 0.0038 | 0.0048 | 0.75 | 0.0 | Rb 53%, Br 47% |
| 103.4 | B | 0 | 0.0896 | 0.627 | 8.30 | 0.75 | 1.9 | Br 51%, Rb 44% |
| 103.9 | A | 0.132 | 3.69 | 31.7 | 30.3 | 0.53 | 6.9 | Br 32%, Rb 28%, Cu 24% |
| 107.1 | A | 0.235 | 0.601 | 14.8 | 17.4 | 0.14 | 3.8 | Rb 28%, Br 25%, Cu 24% |
| 107.6 | B | 0 | 4.23 | 29.6 | 21.2 | 0.75 | 4.5 | Cu 35%, Rb 33%, Br 29% |
| 108.7 | A | 0.902 | 6.38 | 85.3 | 71.3 | 0.29 | 15.0 | Br 37%, Cu 26%, Rb 24% |
| 110.5 | B | 0 | 0.253 | 1.77 | 15.1 | 0.75 | 3.1 | Rb 38%, Br 35%, Cu 24% |
| 114.2 | A | 0.0131 | 1.20 | 8.97 | 24.0 | 0.67 | 4.6 | Cu 47%, Se 32% |
| 115.0 | B | 0 | 0.261 | 1.83 | 2.01 | 0.75 | 0.4 | Cu 61%, Br 17% |
| 120.8 | A | 0.582 | 17.4 | 148 | 119 | 0.54 | 20.7 | Br 32%, Rb 31%, Cu 30% |
| 122.0 | A | 0.595 | 13.3 | 120 | 86.3 | 0.50 | 14.8 | Cu 73%, Se 19% |
| 124.0 | B | 0 | 0.161 | 1.12 | 20.2 | 0.75 | 3.4 | Br 43%, Rb 41%, Cu 15% |
| 128.0 | B | 0 | 0.282 | 1.97 | 5.44 | 0.75 | 0.9 | Cu 81% |
| 128.5 | A | 0.139 | 16.7 | 123 | 122 | 0.69 | 19.1 | Br 40%, Rb 39%, Cu 19% |
| 134.3 | B | 0 | 0.128 | 0.896 | 1.83 | 0.75 | 0.3 | Cu 63%, Se 26% |
| 135.7 | A | 0.120 | 34.6 | 248 | 245 | 0.72 | 34.8 | Cu 46%, Br 20%, Se 19% |
| 142.4 | B | 0 | 0.0528 | 0.369 | 0.495 | 0.75 | 0.1 | Cu 55%, Br 32% |
| 151.0 | A | 0.393 | 4.41 | 48.6 | 48.5 | 0.37 | 5.7 | Cu 93% |
| 161.3 | A | 0.108 | 7.20 | 55.3 | 55.4 | 0.64 | 5.9 | Se 72%, Cu 25%; stretches Cu–Se |
| 164.9 | B | 0 | 9.71 | 67.9 | 67.8 | 0.75 | 6.9 | Se 72%, Cu 26% |
| 180.2 | B | 0 | 4.79 | 33.5 | 40.3 | 0.75 | 3.5 | Se 68%, Cu 32%; stretches Cu–Se |
| 184.9 | B | 0 | 12.9 | 90.0 | 82.4 | 0.75 | 6.9 | Se 65%, Cu 31%; stretches Cu–Se |
| 188.1 | B | 0 | 3.91 | 27.4 | 29.4 | 0.75 | 2.4 | Cu 65%, Se 34%; stretches Cu–Se |
| 192.4 | A | 1.28 | 6.67 | 104 | 104 | 0.24 | 8.2 | Cu 61%, Br 25% |
| 200.6 | B | 0 | 5.99 | 41.9 | 40.9 | 0.75 | 3.0 | Cu 80% |
| 216.6 | A | 6.88 | 53.4 | 684 | 685 | 0.31 | 44.5 | Se 92%; stretches Cu–Se |
| 222.7 | A | 0.0163 | 0.118 | 1.56 | 1.45 | 0.29 | 0.1 | Cu 68%, Se 31%; stretches Cu–Se |
| 246.2 | A | 0.0400 | 8.34 | 60.2 | 63.3 | 0.71 | 3.4 | Cu 76%, Se 24%; stretches Cu–Se |
| 256.9 | B | 0 | 0.0603 | 0.422 | 27.7 | 0.75 | 1.4 | Cu 69%, Se 31%; stretches Cu–Se |
| 257.1 | A | 0.0583 | 23.9 | 170 | 139 | 0.73 | 6.9 | Cu 72%, Se 28%; stretches Cu–Se |
| 273.3 | B | 0 | 0.604 | 4.23 | 4.22 | 0.75 | 0.2 | Cu 62%, Se 38%; stretches Cu–Se |
| 297.8 | B | 0 | 3.12 | 21.8 | 21.7 | 0.75 | 0.9 | Cu 66%, Se 34%; stretches Cu–Se |
| 303.1 | A | 0.122 | 0.985 | 12.4 | 12.7 | 0.31 | 0.5 | Cu 65%, Se 35%; stretches Cu–Se |

The Raman tensors are static ones, which hold for a laser well below the crystal's electronic transitions. On its k-mesh, r²SCAN+rVV10 gives a gap of 1.00 eV and a smallest direct gap of 1.20 eV. The r²SCAN run for the field gives a gap of 1.03 eV on its own mesh. The laser's 2.33 eV is above every gap calculated here, so the crystal is likely to absorb the light and scatter it resonantly.

These gaps are only a guide to where absorption starts, since semilocal functionals tend to make gaps too small, a k-mesh can miss the band edges, and excitons are left out. The modes' frequencies and symmetries don't depend on the laser, but the strengths are those of scattering far from resonance, and a spectrum measured with this laser may have different ones.

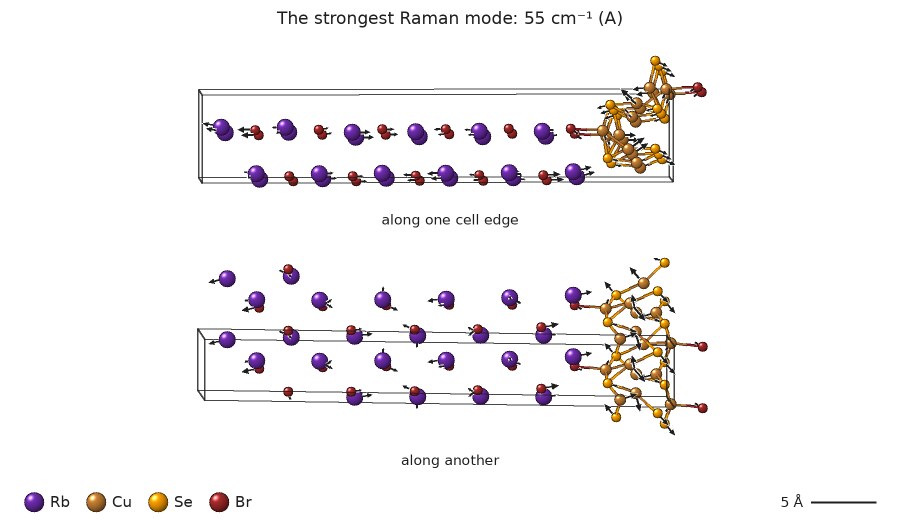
The strongest Raman mode of polymorph S1 of Rb3Cu2SeBr3, at 55 cm⁻¹ (A). Its kinetic energy and motion: Cu 38%, Rb 25%, Br 24%. The arrows give the atoms' displacements, much enlarged and seen along two edges of the cell. Those under 15% of the largest are left out.

With each line a Lorentzian of 6 cm⁻¹, an assumed width, the spectrum's peaks are as follows, in % of the tallest.

| cm⁻¹ | Height |
| --- | --- |
| 16 | 12.1 |
| 30 | 10.9 |
| 56 | 100.0 |
| 78 | 9.8 |
| 87 | 6.9 |
| 108 | 17.0 |
| 122 | 22.5 |
| 128 | 17.1 |
| 136 | 21.1 |
| 151 | 4.8 |
| 164 | 5.9 |
| 185 | 5.9 |
| 192 | 6.1 |
| 200 | 3.3 |
| 217 | 23.1 |
| 246 | 2.4 |
| 257 | 4.6 |
| 298 | 0.6 |

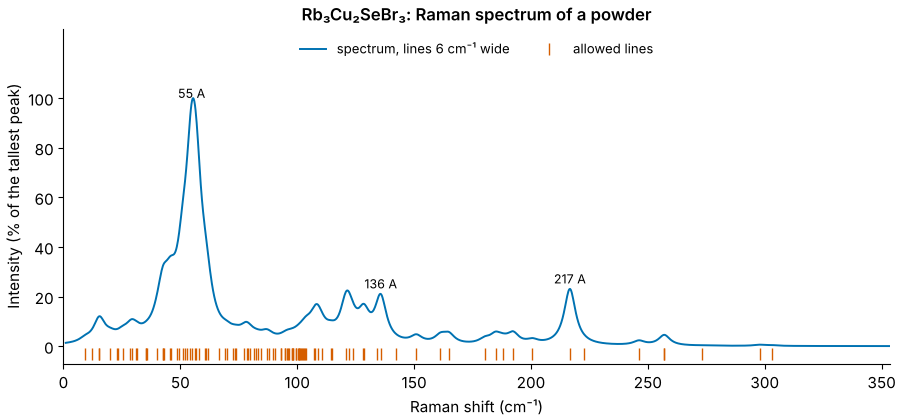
The Stokes Raman spectrum of a powder of polymorph S1 of Rb3Cu2SeBr3, for a laser at 532 nm and 300 K, with resonance left out, with an assumed width of 6 cm⁻¹. The ticks mark every real line that symmetry allows.

## Error bars

The program's estimate of 0.331 Å² is 1% of the largest slope, 40.5 Å². An area goes as a slope's square, so the strongest lines' areas are within about 2%, and weak lines' less well.

The error bars are numerical, and rounded up. They leave out the functional's own error, which is usually the larger, and all effects of temperature.

```
Our DFT code, r²SCAN, the Raman tensors by third-order perturbation theory: 36 atoms (P2_1 at rest), 5×4×1 k-points, 500 eV, 166 s on one NVIDIA H100 GPU
```

## Limits

The polarisability is the static one. Widths are assumed, and overtones and longitudinal lines are left out.
